# Isotope shifts of the vibrations: Mn2Cu2Sn2O9, polymorph F1

The nominal charges in Mn2Cu2Sn2O9 are Mn +4, Cu +1, Sn +4 and O -2.

The state of this polymorph that was run is F1-1.

The modes are from r²SCAN+rVV10 with a Hubbard U of 4.14 eV on Cu and 5.55 eV on Mn, in our DFT code. The log of the vibrations tells of the spins and the U.

Changing an isotope changes the masses and leaves the force constants alone, so the shifts show which atoms each line belongs to. The dynamical matrix was built again from the force constants that were calculated for the vibrations at Γ, with each of the elements below in turn given another mass, and modes were paired by the overlap of their eigenvectors. A star marks a pair whose squared overlap is under 0.7, where the new mass mixes neighbouring modes and the shift means little. The masses are physical constants.

| Element | Usual mass (amu) | Substituted mass (amu) |
| --- | --- | --- |
| O | 15.999 | 17.999 |
| Cu | 63.546 | 64.928 |
| Sn | 118.710 | 123.905 |

| cm⁻¹ | Symmetry | O's share (%), and shift with ¹⁸O (cm⁻¹) | Cu's share (%), and shift with ⁶⁵Cu (cm⁻¹) | Sn's share (%), and shift with ¹²⁴Sn (cm⁻¹) |
| --- | --- | --- | --- | --- |
| 81.0 | Au | 12, -0.65 | 56, -0.50 | 27, -0.50 |
| 91.9 | Au | 25, -1.41 | 32, -0.31 | 31, -0.60 |
| 97.7 | Ag | 55, -3.36 | 31, -0.34 | 13, -0.27 |
| 107.5 | Ag | 20, -1.15 | 53, -0.61 | 21, -0.51 |
| 111.2 | Au | 11, -0.74 | 45, -0.55 | 32, -0.77 |
| 120.6 | Au | 18, -1.35 | 21, -0.27 | 6, -0.15 |
| 122.4 | Ag | 8, -0.59 | 66, -0.87 | 24, -0.63 |
| 130.9 | Au | 17, -1.40 | 35, -0.49 | 33, -0.92 |
| 131.4 | Ag | 11, -0.93 | 63, -0.89 | 17, -0.50 |
| 136.4 | Ag | 18, -1.47 | 10, -0.15 | 64, -1.89 |
| 145.2 | Ag | 6, -0.53 | 64, -1.00 | 27, -0.86 |
| 147.3 | Au | 11, -1.04 | 52, -0.82 | 27, -0.85 |
| 156.0 | Au | 31, -3.24 | 12, -0.20 | 9, -0.30 |
| 157.4 | Ag | 24, -2.21 | 26, -0.44 | 47, -1.57 |
| 165.9 | Ag | 28, -2.97 | 14, -0.25 | 56, -1.94 |
| 167.0 | Au | 33, -3.31 | 20, -0.35 | 17, -0.61 |
| 175.4 | Au | 19, -1.73 | 7, -0.14 | 21, -0.79 |
| 180.1 | Ag | 12, -1.33 | 32, -0.63 | 53, -2.07 |
| 199.0 | Au | 24, -3.72 | 16, -0.34 | 22, -0.95 |
| 200.9 | Ag | 26, -3.44 | 13, -0.28 | 30, -1.36 |
| 207.2 | Au | 34, -3.76 | 35, -0.80 | 18, -0.78 |
| 213.5 | Au | 23, -3.17 | 37, -0.83 | 32, -1.47 |
| 213.8 | Ag | 34, -4.37 | 38, -0.88 | 20, -0.90 |
| 228.0 | Au | 30, -4.14 | 37, -0.90 | 13, -0.68 |
| 228.6 | Ag | 32, -4.26 | 25, -0.61 | 41, -2.01 |
| 232.5 | Ag | 11, -1.78 | 26, -0.64 | 31, -1.52 |
| 237.8 | Au | 22, -3.61 | 7, -0.18 | 38, -1.92 |
| 241.6 | Au | 46, -6.27 | 9, -0.24 | 6, -0.34 |
| 247.2 | Ag | 16, -2.58 | 41, -1.08 | 34, -1.73 |
| 250.9 | Au | 22, -3.37 | 2, -0.05 | 20, -1.00 |
| 257.1 | Au | 54, -7.72 | 10, -0.27 | 8, -0.42 |
| 265.7 | Ag | 68, -10.06 | 14, -0.40 | 11, -0.65 |
| 274.6 | Ag | 57, -9.70 | 5, -0.13 | 17, -0.96 |
| 274.8 | Au | 28, -4.90 | 29, -0.85 | 24, -1.37 |
| 290.6 | Ag | 46, -8.73 | 12, -0.37 | 22, -1.37 |
| 295.8 | Ag | 60, -9.42 | 7, -0.22 | 18, -1.06 |
| 296.9 | Au | 49, -8.34 | 6, -0.18 | 19, -1.16 |
| 309.6 | Au | 75, -13.12 | 2, -0.07 | 4, -0.28 |
| 325.0 | Ag | 77, -14.10 | 5, -0.17 | 4, -0.26 |
| 332.8 | Ag | 75, -14.19 | 2, -0.06 | 3, -0.20 |
| 333.8 | Au | 47, -9.48 | 8, -0.28 | 8, -0.52 |
| 346.4 | Ag | 67, -12.89 | 6, -0.24 | 5, -0.36 |
| 352.6 | Au | 82, -16.49 | 1, -0.05 | 8, -0.62 |
| 361.2 | Au | 69, -14.16 | 5, -0.19 | 4, -0.30 |
| 368.0 | Au | 85, -17.76 | 3, -0.13 | 6, -0.42 |
| 376.8 | Ag | 93, -20.07 | 2, -0.08 | 3, -0.21 |
| 383.6 | Ag | 88, -19.07 | 6, -0.24 | 3, -0.20 |
| 385.4 | Au | 78, -16.73 | 5, -0.20 | 5, -0.39 |
| 408.3 | Ag | 95, -22.30 | 1, -0.06 | 1, -0.11 |
| 410.3 | Ag | 85, -18.79* | 2, -0.11 | 4, -0.35 |
| 413.1 | Au | 74, -18.47 | 3, -0.13 | 6, -0.51 |
| 413.6 | Ag | 97, -23.29* | 1, -0.03 | 0, -0.04 |
| 421.2 | Au | 55, -15.37* | 1, -0.06 | 4, -0.35 |
| 425.9 | Au | 84, -21.24* | 2, -0.07 | 3, -0.27 |
| 435.1 | Au | 77, -16.89 | 2, -0.10 | 4, -0.36 |
| 441.4 | Ag | 93, -23.22 | 3, -0.15 | 2, -0.15 |
| 450.2 | Au | 83, -19.61* | 6, -0.37 | 2, -0.21 |
| 451.4 | Au | 86, -22.35* | 11, -0.43 | 2, -0.18 |
| 472.1 | Ag | 94, -25.32 | 4, -0.21 | 1, -0.14 |
| 482.8 | Ag | 96, -26.46 | 2, -0.08 | 2, -0.20 |
| 492.1 | Ag | 95, -26.67 | 2, -0.12 | 1, -0.09 |
| 492.2 | Au | 82, -22.97 | 3, -0.18 | 3, -0.32 |
| 511.6 | Au | 82, -24.28 | 1, -0.07 | 1, -0.10 |
| 516.0 | Au | 85, -24.55 | 4, -0.19 | 3, -0.34 |
| 518.3 | Ag | 92, -27.18 | 3, -0.18 | 4, -0.44 |
| 522.6 | Ag | 83, -24.57 | 1, -0.05 | 2, -0.22 |
| 527.9 | Ag | 86, -25.60 | 7, -0.39 | 2, -0.23 |
| 539.3 | Au | 88, -27.04 | 4, -0.20 | 1, -0.17 |
| 542.4 | Au | 90, -27.69 | 2, -0.13 | 5, -0.53 |
| 554.9 | Au | 94, -29.62 | 0, -0.02 | 2, -0.25 |
| 555.2 | Ag | 92, -29.04 | 5, -0.30 | 3, -0.32 |
| 572.0 | Au | 79, -25.50 | 0, -0.01 | 0, -0.04 |
| 575.9 | Ag | 98, -32.30 | 0, -0.02 | 0, -0.06 |
| 584.4 | Ag | 95, -31.63 | 1, -0.03 | 2, -0.29 |
| 587.7 | Au | 93, -30.98 | 2, -0.13 | 3, -0.33 |
| 592.0 | Ag | 95, -31.77 | 2, -0.14 | 2, -0.30 |
| 603.6 | Au | 90, -30.78 | 1, -0.09 | 2, -0.24 |
| 608.5 | Ag | 95, -33.02 | 1, -0.05 | 1, -0.13 |
| 616.9 | Au | 85, -29.39 | 0, -0.02 | 2, -0.20 |
| 636.3 | Ag | 96, -35.01 | 1, -0.05 | 2, -0.22 |
| 653.1 | Au | 76, -28.11 | 0, -0.02 | 1, -0.11 |
| 680.8 | Au | 94, -36.87 | 0, -0.03 | 1, -0.19 |
| 685.6 | Au | 92, -35.32 | 0, -0.01 | 2, -0.25 |
| 687.6 | Ag | 94, -36.94 | 1, -0.05 | 2, -0.29 |
| 705.0 | Ag | 94, -37.77 | 1, -0.09 | 2, -0.24 |
| 745.9 | Au | 93, -39.32 | 2, -0.14 | 0, -0.05 |
| 757.3 | Ag | 95, -40.94 | 1, -0.07 | 2, -0.32 |

For a small change of mass, or a mode that the element dominates, and unless the mode mixes with a near one of its own symmetry, a shift is close to ω[√(1 − s(1 − m/m′)) − 1], where m and m′ are the two masses and s is the element's share of the kinetic energy. That is exact for a diatomic molecule, and for any mode to first order in the change of mass. For the mode at 757 cm⁻¹ (Ag) with ¹⁸O that is 757.3 × [√(1 − 0.948 × 0.1111) − 1] = -41.01 cm⁻¹, against -40.94 from the whole matrix. The shifts are harmonic, and leave out the change of volume and the disorder of a mixture of isotopes.

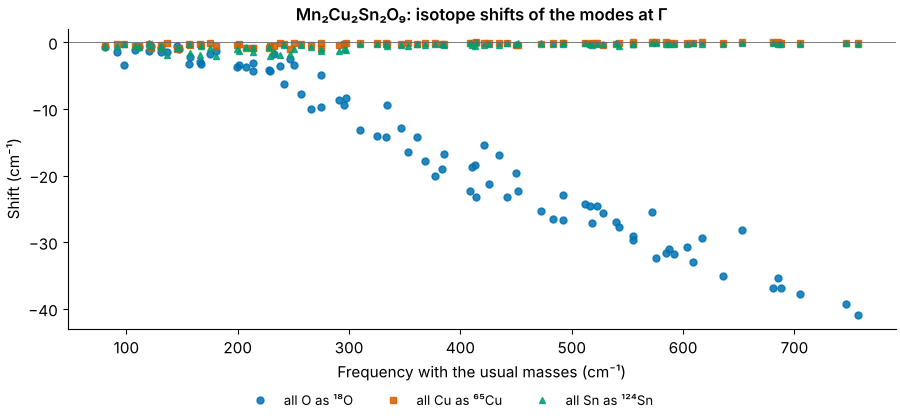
How far each real mode at Γ of polymorph F1 of Mn2Cu2Sn2O9 moves when all atoms of one element are given another isotope's mass.
